# Electron–phonon coupling and superconductivity: Y2Ti3Pb3H30, polymorph S15

The nominal charges in Y2Ti3Pb3H30 are Y +3, Ti +4, Pb +4 and H -1.

## Electron–phonon coupling and superconductivity of Y2Ti3Pb3H30 in polymorph S15

Structure: S15 (P1), 38 atoms

Phonons scatter a metal's electrons between states at the Fermi level, and the strength λ of that scattering sets their extra mass and whether they pair. It is λ = N Σ ⟨|∂H/∂q|²⟩/ω², summed over the modes of a supercell, where N is its density of states for one spin, q is a mode's mass-weighted amplitude, and the mean is over pairs of states at the Fermi level.

The modes are sorted by frequency into groups. A group's modes are displaced together, each by A/ω with a random sign, so that the mean square change ΔH of the Hamiltonian is A² times the group's sum, apart from cross terms that average out over patterns of signs. A is set so that no atom moves by more than 0.04 Å. VASP calculates each arrangement forward and reversed. Its Hamiltonian is rebuilt among the states at rest within 2 eV of the Fermi level, from its levels and the overlaps of the smooth orbitals, and ΔH is half the difference of the two.

Gaussians stand for the Fermi surface, and their width is their standard deviation. S is the weighted sum of |ΔH|² over pairs of different states, and P their weight. Pairs that lie too close in wave vector for the supercell to tell apart have the rest of the weight, n² − P, where n is the mesh's own density of states. They take D, the variance of the states' own shifts. So the mean square is [S + (n² − P) D]/n², or S/P where P exceeds n².

The modes are those of the learned potential PET-MAD. The same runs correct their stiffness: r is DFT's restoring work on a group, −Σ F·u over the atoms' forces and displacements, over the potential's, which is A² for each mode. A group's coupling is then λ = N × mean square/(A² r), and its frequency is the potential's times √r.

### The density of states

The electron density of the primitive cell of 38 atoms was converged on a mesh of 8×8×1, in r²SCAN+rVV10:

```
ENCUT = 500
EDIFF = 3.8e-06
NBANDS = 103
ISMEAR = 0
SIGMA = 0.15
METAGGA = R2SCAN
LUSE_VDW = True
BPARAM = 11.95
CPARAM = 0.0093
ISYM = -1
```

```
       N       E                     dE             d eps       ncg     rms          rms(c)
DAV:   1    -0.372657378502E+03   -0.37266E+03   -0.76050E+01 11550   0.356E+01    0.157E+01
DAV:   2    -0.380861680956E+03   -0.82043E+01   -0.24115E+02 11010   0.319E+01    0.428E+01
DAV:   3    -0.366743104103E+03    0.14119E+02   -0.41571E+02 11610   0.618E+01    0.190E+01
DAV:   4    -0.362918006725E+03    0.38251E+01   -0.51561E+01 11295   0.216E+01    0.914E+00
DAV:   5    -0.361974643296E+03    0.94336E+00   -0.42035E+00 11655   0.876E+00    0.504E+00
DAV:   6    -0.361629543180E+03    0.34510E+00   -0.12377E+00 10455   0.607E+00    0.209E+00
DAV:   7    -0.361595290182E+03    0.34253E-01   -0.88768E-01 11820   0.425E+00    0.247E+00
DAV:   8    -0.361535694830E+03    0.59595E-01   -0.27909E-01 10860   0.193E+00    0.178E+00
DAV:   9    -0.361547644274E+03   -0.11949E-01   -0.46871E-02 11820   0.122E+00    0.131E+00
DAV:  10    -0.361599384465E+03   -0.51740E-01   -0.30700E-01 10605   0.244E+00    0.229E+00
DAV:  11    -0.361514351501E+03    0.85033E-01   -0.20730E-01 10680   0.218E+00    0.877E-01
DAV:  12    -0.361509944325E+03    0.44072E-02   -0.19550E-02 11370   0.615E-01    0.544E-01
DAV:  13    -0.361498968226E+03    0.10976E-01   -0.75629E-03 11205   0.376E-01    0.406E-01
DAV:  14    -0.361487836464E+03    0.11132E-01   -0.61337E-03 10875   0.416E-01    0.282E-01
DAV:  15    -0.361478049794E+03    0.97867E-02   -0.10565E-02 11430   0.562E-01    0.339E-01
DAV:  16    -0.361457754369E+03    0.20295E-01   -0.13248E-02 10365   0.570E-01    0.538E-01
DAV:  17    -0.361448868125E+03    0.88862E-02   -0.49771E-03 10215   0.339E-01    0.480E-01
DAV:  18    -0.361439781798E+03    0.90863E-02   -0.42187E-03 10140   0.440E-01    0.218E-01
DAV:  19    -0.361432366299E+03    0.74155E-02   -0.91445E-03 10965   0.576E-01    0.190E-01
DAV:  20    -0.361428731529E+03    0.36348E-02   -0.28590E-03  9825   0.296E-01    0.145E-01
DAV:  21    -0.361426902298E+03    0.18292E-02   -0.22818E-03 10035   0.275E-01    0.255E-01
DAV:  22    -0.361426219476E+03    0.68282E-03   -0.36196E-03  9675   0.315E-01    0.677E-02
DAV:  23    -0.361426262221E+03   -0.42745E-04   -0.15447E-03 10935   0.157E-01    0.721E-02
DAV:  24    -0.361426286351E+03   -0.24130E-04   -0.33879E-04 10110   0.642E-02    0.636E-02
DAV:  25    -0.361426289361E+03   -0.30098E-05   -0.15652E-05  8205   0.171E-02
   1 F= -.36142629E+03 E0= -.36139231E+03  d E =-.679503E-01
 E-fermi :   1.5422
```

With that density and the kinetic-energy density held, the levels were found again on a mesh of 15×15×2, where the electrons fill them to 1.5064 eV. That mesh gives:

| Gaussians' width (eV) | States per eV, spin and cell at the Fermi level |
| --- | --- |
| 0.05 | 3.5038 |
| 0.1 | 3.1963 |
| 0.15 | 3.1173 |
| 0.2 | 3.0839 |
| 0.3 | 3.0519 |

With Gaussians of 0.1 eV, from −1 to +1 eV about the Fermi level in steps of 0.05 eV, it is:

```
2.366 2.330 2.258 2.169 2.092 2.045 2.035 2.076 2.178 2.309 2.400 2.401 2.351 2.356 2.493 2.749 3.044 3.289 3.416 3.382 3.196 2.949 2.778 2.781 2.967 3.253 3.513 3.651 3.650 3.556 3.442 3.393 3.494 3.775 4.181 4.612 4.993 5.284 5.467 5.520 5.420
```

λ and the Sommerfeld coefficient take the density of states at 0.1 eV, 0.168 per eV and atom, the narrowest width that agrees within a tenth with the 0.166 of the carriers' calculation, which interpolates the bands and smears them as at 300 K. Their difference is taken as its error, which that choice keeps under a tenth.

### The main supercell, of 152 atoms

Its vectors are 6.74, 7.40 and 40.21 Å long. The potential's phonons, in THz, are:

```
0.13 0.26 0.34 0.47 0.62 0.62 0.68 0.69 0.74 0.76 0.83 0.88 0.89 1.10 1.16 1.19
1.25 1.36 1.36 1.39 1.39 1.39 1.44 1.47 1.52 1.75 1.75 1.76 1.76 1.89 1.92 1.92
1.96 1.96 2.06 2.11 2.18 2.18 2.21 2.33 2.33 2.35 2.36 2.37 2.38 2.38 2.40 2.47
2.47 2.51 2.58 2.58 2.65 2.70 2.85 2.93 2.93 3.01 3.06 3.06 3.06 3.10 3.10 3.13
3.14 3.18 3.21 3.21 3.28 3.32 3.32 3.35 3.38 3.38 3.41 3.47 3.47 3.49 3.51 3.51
3.54 3.62 3.69 3.69 3.75 3.75 3.77 3.77 3.79 3.87 3.90 4.01 4.01 4.02 4.04 4.04
4.08 4.09 4.09 4.09 4.10 4.10 4.13 4.16 4.18 4.21 4.33 4.33 4.35 4.39 4.42 4.42
4.42 4.42 4.43 4.52 4.52 4.54 4.57 4.61 4.61 4.63 4.65 4.66 4.66 4.72 4.72 4.72
4.74 4.75 4.79 4.79 4.82 4.83 4.83 4.86 4.91 4.92 4.94 4.95 4.95 5.03 5.03 5.03
5.14 5.14 5.18 5.21 5.21 5.25 5.26 5.28 5.28 5.39 5.45 5.45 5.52 5.52 5.53 5.54
5.54 5.58 5.60 5.60 5.61 5.61 5.64 5.68 5.68 5.68 5.73 5.84 5.92 5.92 5.96 6.02
6.03 6.03 6.08 6.08 6.14 6.19 6.26 6.30 6.30 6.30 6.30 6.32 6.47 6.47 6.47 6.57
6.57 6.60 6.75 6.75 6.75 6.76 6.76 6.77 6.82 6.90 6.93 7.08 7.15 7.15 7.34 7.34
7.45 7.48 7.50 7.57 7.57 7.58 7.58 7.60 7.60 7.60 7.61 7.65 7.76 7.88 7.88 7.89
7.93 7.93 8.03 8.05 8.09 8.09 8.27 8.27 8.27 8.39 8.45 8.51 8.61 8.61 8.61 8.82
8.91 9.02 9.20 9.20 9.24 9.33 9.41 9.56 9.56 9.73 9.74 9.74 9.79 9.99 9.99 10.10
10.45 10.52 10.72 10.72 11.09 11.24 12.16 12.70 12.70 12.95 13.35 13.35 13.83 14.51 14.82 14.82
15.59 17.47 17.47 17.79 17.79 18.00 18.59 18.91 19.20 19.20 19.61 19.62 20.18 20.43 20.43 21.06
22.07 22.08 22.39 22.81 22.81 22.89 23.35 23.54 23.58 24.57 24.57 24.92 24.92 27.66 27.66 27.74
28.16 28.16 28.24 28.25 28.35 28.35 28.41 28.50 28.50 28.56 28.56 29.01 29.04 29.36 29.49 29.50
29.54 29.85 29.94 30.20 30.50 30.51 30.51 30.73 30.77 30.77 31.00 31.23 31.29 31.29 31.34 31.50
31.50 31.53 31.66 31.66 31.68 31.73 31.83 31.89 31.89 32.30 32.30 32.34 32.45 32.45 32.86 32.87
32.87 32.87 33.32 33.52 33.54 33.60 33.60 33.60 33.70 33.70 33.72 33.78 34.06 34.23 34.36 34.47
34.49 34.49 34.74 34.84 34.95 34.95 35.00 35.06 35.06 35.30 35.31 35.93 35.93 36.09 36.14 36.14
36.77 36.93 36.93 37.07 37.16 37.27 37.27 37.53 37.80 38.31 38.35 38.44 38.44 38.65 38.67 38.67
38.99 38.99 39.11 39.26 39.26 39.35 39.73 39.86 40.45 40.69 40.85 40.85 40.94 41.63 41.63 41.81
41.81 121.09 121.09 121.28 121.36 129.97 130.32 130.32 130.37 130.46 130.65 130.80 130.80 130.85 130.85 131.01
131.01 131.09 131.10 131.10 131.10 131.14 131.24 131.24 131.25 131.29 131.37 131.37 131.41 131.50 131.66 131.66
131.70 132.00 132.10 132.10 132.14
```

| Group | Modes | From (THz) | To (THz) | Geometric mean (THz) | Share on H | Share on Ti | Share on Y | Share on Pb |
| --- | --- | --- | --- | --- | --- | --- | --- | --- |
| 1 | 28 | 0.26 | 1.76 | 0.99 | 0.15 | 0.02 | 0.05 | 0.77 |
| 2 | 117 | 1.89 | 5.14 | 3.56 | 0.66 | 0.10 | 0.14 | 0.11 |
| 3 | 126 | 5.18 | 14.82 | 7.53 | 0.78 | 0.18 | 0.04 | 0.00 |
| 4 | 145 | 15.59 | 41.81 | 30.60 | 0.99 | 0.00 | 0.00 | 0.00 |
| 5 | 36 | 121.09 | 132.14 | 130.01 | 1.00 | 0.00 | 0.00 | 0.00 |

At rest, on a 4×4×1 mesh of 8 distinct wave vectors, VASP gave the lines below. Each batch of displaced runs had its own run at rest, so n and P can differ in their last digits from those shown.

```
       N       E                     dE             d eps       ncg     rms          rms(c)
DAV:   1    -0.148255526046E+04   -0.14826E+04   -0.61525E+01 11565   0.355E+01    0.355E+01
DAV:   2    -0.152802186857E+04   -0.45467E+02   -0.21959E+02 11400   0.635E+01    0.595E+01
DAV:   3    -0.145881553827E+04    0.69206E+02   -0.16409E+02 11940   0.508E+01    0.224E+01
DAV:   4    -0.145023180675E+04    0.85837E+01   -0.24485E+01 11790   0.135E+01    0.148E+01
DAV:   5    -0.144909993458E+04    0.11319E+01   -0.82779E+00 11700   0.102E+01    0.143E+01
DAV:   6    -0.144676319537E+04    0.23367E+01   -0.58186E+00 11865   0.823E+00    0.728E+00
DAV:   7    -0.144639749380E+04    0.36570E+00   -0.26539E+00 10920   0.567E+00    0.337E+00
DAV:   8    -0.144622244456E+04    0.17505E+00   -0.61051E-01 11790   0.272E+00    0.236E+00
DAV:   9    -0.144620129944E+04    0.21145E-01   -0.42163E-01 11625   0.198E+00    0.294E+00
DAV:  10    -0.144614506243E+04    0.56237E-01   -0.27090E-01 11925   0.170E+00    0.193E+00
DAV:  11    -0.144621444990E+04   -0.69387E-01   -0.23914E-01 11940   0.172E+00    0.288E+00
DAV:  12    -0.144604200336E+04    0.17245E+00   -0.98832E-02 11085   0.140E+00    0.212E+00
DAV:  13    -0.144597763455E+04    0.64369E-01   -0.10355E-01 11400   0.119E+00    0.816E-01
DAV:  14    -0.144597153783E+04    0.60967E-02   -0.37842E-02 11835   0.643E-01    0.784E-01
DAV:  15    -0.144593415001E+04    0.37388E-01   -0.28035E-02 11805   0.619E-01    0.544E-01
DAV:  16    -0.144590753369E+04    0.26616E-01   -0.59506E-02 11265   0.796E-01    0.151E+00
DAV:  17    -0.144587382415E+04    0.33710E-01   -0.21526E-02 11640   0.485E-01    0.960E-01
DAV:  18    -0.144584654784E+04    0.27276E-01   -0.27220E-02 11940   0.552E-01    0.430E-01
DAV:  19    -0.144581080194E+04    0.35746E-01   -0.11996E-02 10980   0.427E-01    0.497E-01
DAV:  20    -0.144576740146E+04    0.43400E-01   -0.12521E-02 10530   0.351E-01    0.587E-01
DAV:  21    -0.144575311295E+04    0.14289E-01   -0.98472E-03 10215   0.306E-01    0.350E-01
DAV:  22    -0.144570474494E+04    0.48368E-01   -0.95231E-03 10590   0.375E-01    0.187E-01
DAV:  23    -0.144568445933E+04    0.20286E-01   -0.13232E-02 11370   0.357E-01    0.294E-01
DAV:  24    -0.144566730689E+04    0.17152E-01   -0.59282E-03 10965   0.335E-01    0.347E-01
DAV:  25    -0.144565408198E+04    0.13225E-01   -0.12035E-02 10935   0.482E-01    0.237E-01
DAV:  26    -0.144565061360E+04    0.34684E-02   -0.10327E-02 10500   0.251E-01    0.118E-01
DAV:  27    -0.144565040430E+04    0.20930E-03   -0.82691E-03 10695   0.196E-01    0.173E-01
DAV:  28    -0.144565011629E+04    0.28801E-03   -0.23211E-03 10305   0.114E-01    0.169E-01
DAV:  29    -0.144564984352E+04    0.27276E-03   -0.12752E-03  9465   0.886E-02    0.679E-02
DAV:  30    -0.144564979498E+04    0.48545E-04   -0.14289E-04  8895   0.551E-02    0.762E-02
DAV:  31    -0.144564962600E+04    0.16898E-03   -0.28721E-04  8970   0.641E-02    0.250E-02
DAV:  32    -0.144564965492E+04   -0.28918E-04   -0.29388E-04  9075   0.299E-02    0.234E-02
DAV:  33    -0.144564965119E+04    0.37269E-05   -0.17553E-05  6195   0.138E-02
   1 F= -.14456497E+04 E0= -.14455102E+04  d E =-.278927E+00
 E-fermi :   1.5048
```

The root mean square force is 0.022 eV/Å. The levels within 0.45 eV of the Fermi level, measured from it, are:

```
(0.125, −0.375, 0): −0.368 −0.263 −0.222 −0.170 −0.107 −0.072 −0.033 −0.016 0.121 0.152 0.174 0.272 0.330 0.354 0.403
(0.125, −0.125, 0): −0.420 −0.312 −0.267 −0.125 −0.081 −0.046 0.009 0.143 0.294 0.375 0.429 0.438
(0.125, 0.125, 0): −0.350 −0.322 −0.163 −0.151 −0.090 −0.056 0.067 0.330 0.376
(0.125, 0.375, 0): −0.346 −0.308 −0.188 −0.181 −0.150 −0.039 0.045 0.194 0.227 0.266 0.298 0.336 0.415 0.450
(0.375, −0.375, 0): −0.338 −0.235 −0.214 −0.070 −0.053 0.073 0.172 0.244 0.263 0.390
(0.375, −0.125, 0): −0.351 −0.186 −0.165 −0.125 0.075 0.116 0.250 0.250 0.322 0.406
(0.375, 0.125, 0): −0.211 −0.178 −0.072 0.044 0.065 0.158 0.198 0.262 0.354 0.360
(0.375, 0.375, 0): −0.229 −0.118 0.069 0.104 0.150 0.203 0.325 0.443
```

With Gaussians of 0.15 eV this mesh has n = 12.6624 states per eV and spin, and its pairs of different states have the weight P = 142.9711 per eV².

As an example of the elements, these are the sizes in meV of pattern 1's ΔH among the levels nearest the Fermi level at (0.125, −0.375, 0), which lie at −0.107, −0.072, −0.033, −0.016, 0.121 and 0.152 eV:

```
Group 1
   0.20    0.17    0.64    0.23    0.32    0.35
   0.17    0.15    0.51    0.25    0.19    0.37
   0.64    0.51    7.07    0.57    0.36    1.15
   0.23    0.25    0.57    0.37    0.21    0.63
   0.32    0.19    0.36    0.21    1.00    0.11
   0.35    0.37    1.15    0.63    0.11    0.85
Group 2
   0.10    0.31    0.12    0.21    0.35    0.40
   0.31    0.20    0.17    0.39    0.34    0.51
   0.12    0.17    0.00    0.26    0.11    0.56
   0.21    0.39    0.26    0.40    0.13    0.37
   0.35    0.34    0.11    0.13    0.20    0.30
   0.40    0.51    0.56    0.37    0.30    0.20
Group 3
   1.30    0.32    0.30    0.30    0.76    0.41
   0.32    1.05    0.19    0.75    1.25    0.17
   0.30    0.19    0.35    0.22    0.07    0.20
   0.30    0.75    0.22    0.90    0.31    0.33
   0.76    1.25    0.07    0.31    0.75    0.22
   0.41    0.17    0.20    0.33    0.22    0.75
Group 4
   5.71    0.43    0.55    1.28    4.51    2.43
   0.43    7.39    0.73    1.26    2.51    0.34
   0.55    0.73    5.00    0.68    0.45    0.68
   1.28    1.26    0.68    4.60    0.79    1.61
   4.51    2.51    0.45    0.79    4.67    0.95
   2.43    0.34    0.68    1.61    0.95    4.11
Group 5
   2.70    0.05    0.03    0.05    0.70    0.08
   0.05    2.70    0.05    0.04    0.08    0.05
   0.03    0.05    2.75    0.04    0.05    0.11
   0.05    0.04    0.04    2.75    0.07    0.05
   0.70    0.08    0.05    0.07    4.11    0.26
   0.08    0.05    0.11    0.05    0.26    2.80
```

Pattern 1. VASP's last line for each group, forward and then reversed:

```
   1 F= -.14456478E+04 E0= -.14455087E+04  d E =-.278174E+00
   1 F= -.14456505E+04 E0= -.14455106E+04  d E =-.279746E+00
   1 F= -.14456492E+04 E0= -.14455097E+04  d E =-.279018E+00
   1 F= -.14456490E+04 E0= -.14455096E+04  d E =-.278899E+00
   1 F= -.14456478E+04 E0= -.14455083E+04  d E =-.278849E+00
   1 F= -.14456464E+04 E0= -.14455069E+04  d E =-.279031E+00
   1 F= -.14456025E+04 E0= -.14454631E+04  d E =-.278889E+00
   1 F= -.14455998E+04 E0= -.14454602E+04  d E =-.279166E+00
   1 F= -.14447696E+04 E0= -.14446302E+04  d E =-.278906E+00
   1 F= -.14447609E+04 E0= -.14446214E+04  d E =-.279019E+00
```

| Group | A² (meV) | DFT's work (meV) | S (meV²/eV²) | D (meV²) | Mean square (meV²) | Its λ |
| --- | --- | --- | --- | --- | --- | --- |
| 1 | 0.0277 | 1.27 | 127.251 | 3.157 | 1.136 | 0.3836 |
| 2 | 0.0103 | 0.98 | 26.948 | 0.029 | 0.171 | 0.2439 |
| 3 | 0.0579 | 5.51 | 72.545 | 0.074 | 0.460 | 0.1361 |
| 4 | 0.6370 | 96.90 | 455.247 | 4.164 | 3.290 | 0.0624 |
| 5 | 48.9009 | 1791.27 | 5.511 | 0.107 | 0.046 | 0.0000 |

Pattern 2. VASP's last line for each group, forward and then reversed:

```
   1 F= -.14456481E+04 E0= -.14455088E+04  d E =-.278531E+00
   1 F= -.14456494E+04 E0= -.14455097E+04  d E =-.279319E+00
   1 F= -.14456485E+04 E0= -.14455091E+04  d E =-.278788E+00
   1 F= -.14456495E+04 E0= -.14455099E+04  d E =-.279249E+00
   1 F= -.14456469E+04 E0= -.14455075E+04  d E =-.278795E+00
   1 F= -.14456475E+04 E0= -.14455079E+04  d E =-.279096E+00
   1 F= -.14456094E+04 E0= -.14454693E+04  d E =-.280154E+00
   1 F= -.14456079E+04 E0= -.14454691E+04  d E =-.277698E+00
   1 F= -.14447186E+04 E0= -.14445791E+04  d E =-.279014E+00
   1 F= -.14446621E+04 E0= -.14445227E+04  d E =-.278776E+00
```

| Group | A² (meV) | DFT's work (meV) | S (meV²/eV²) | D (meV²) | Mean square (meV²) | Its λ |
| --- | --- | --- | --- | --- | --- | --- |
| 1 | 0.0660 | 1.23 | 253.515 | 1.530 | 1.747 | 0.2474 |
| 2 | 0.0119 | 1.24 | 28.264 | 0.107 | 0.188 | 0.2302 |
| 3 | 0.0573 | 5.58 | 74.316 | 0.283 | 0.494 | 0.1475 |
| 4 | 0.5299 | 81.88 | 467.378 | 1.606 | 3.089 | 0.0704 |
| 5 | 52.9552 | 1945.37 | 9.823 | 0.195 | 0.082 | 0.0000 |

Pattern 3. VASP's last line for each group, forward and then reversed:

```
   1 F= -.14456520E+04 E0= -.14455125E+04  d E =-.279065E+00
   1 F= -.14456457E+04 E0= -.14455063E+04  d E =-.278803E+00
   1 F= -.14456489E+04 E0= -.14455096E+04  d E =-.278721E+00
   1 F= -.14456488E+04 E0= -.14455092E+04  d E =-.279213E+00
   1 F= -.14456471E+04 E0= -.14455075E+04  d E =-.279084E+00
   1 F= -.14456474E+04 E0= -.14455080E+04  d E =-.278897E+00
   1 F= -.14456040E+04 E0= -.14454649E+04  d E =-.278052E+00
   1 F= -.14456001E+04 E0= -.14454600E+04  d E =-.280122E+00
   1 F= -.14448771E+04 E0= -.14447377E+04  d E =-.278715E+00
   1 F= -.14448267E+04 E0= -.14446872E+04  d E =-.279079E+00
```

| Group | A² (meV) | DFT's work (meV) | S (meV²/eV²) | D (meV²) | Mean square (meV²) | Its λ |
| --- | --- | --- | --- | --- | --- | --- |
| 1 | 0.0393 | 1.99 | 168.034 | 3.854 | 1.465 | 0.3483 |
| 2 | 0.0128 | 1.38 | 36.963 | 0.337 | 0.267 | 0.3051 |
| 3 | 0.0560 | 5.03 | 58.901 | 0.218 | 0.391 | 0.1195 |
| 4 | 0.6204 | 95.29 | 427.671 | 3.212 | 3.015 | 0.0587 |
| 5 | 44.0447 | 1617.44 | 9.503 | 0.190 | 0.080 | 0.0000 |

Here N = 4 × 3.1963 = 12.7854 per eV, which is kept at every width. Averaged over the patterns:

| Group | r | Frequency times √r (THz) | λ at 0.05 eV | λ at 0.1 eV | λ at 0.15 eV | λ at 0.2 eV | λ at 0.3 eV |
| --- | --- | --- | --- | --- | --- | --- | --- |
| 1 | 1.367 | 1.16 | 0.3784 | 0.3220 | 0.3265 | 0.3204 | 0.3301 |
| 2 | 0.875 | 3.33 | 0.2727 | 0.2501 | 0.2597 | 0.2617 | 0.2615 |
| 3 | 0.747 | 6.51 | 0.0764 | 0.1225 | 0.1344 | 0.1363 | 0.1365 |
| 4 | 1.058 | 31.47 | 0.0423 | 0.0597 | 0.0639 | 0.0665 | 0.0716 |
| 5 | 1.019 | 131.26 | 0.0000 | 0.0000 | 0.0000 | 0.0000 | 0.0000 |
| Sum |  |  | 0.7697 | 0.7542 | 0.7844 | 0.7850 | 0.7997 |

### The small supercell, of 76 atoms

Its vectors are 4.71, 4.71 and 40.21 Å long. The potential's phonons, in THz, are:

```
3.56i 2.94i 1.34i 0.67i 0.13 0.26 0.34 0.47 0.69 0.76 0.88 1.10 1.16 1.19 1.25 1.44
1.51 1.52 1.53 1.66 1.80 1.84 1.89 2.06 2.11 2.21 2.37 2.37 2.38 2.40 2.52 2.55
2.85 3.02 3.06 3.13 3.14 3.15 3.18 3.28 3.32 3.35 3.53 3.59 3.72 3.75 3.82 3.87
3.92 4.08 4.12 4.16 4.18 4.22 4.24 4.26 4.38 4.39 4.43 4.57 4.61 4.74 4.79 4.86
4.88 4.91 4.92 5.00 5.03 5.04 5.10 5.19 5.20 5.21 5.25 5.31 5.35 5.40 5.52 5.53
5.61 5.64 5.68 5.77 5.81 5.85 5.91 5.97 5.98 6.02 6.20 6.26 6.30 6.32 6.54 6.59
6.72 6.75 6.77 6.90 6.91 6.93 7.09 7.45 7.60 7.65 7.76 7.78 7.89 7.93 8.05 8.18
8.27 8.44 8.45 8.61 8.69 8.70 8.82 8.91 9.16 9.24 9.79 9.90 10.02 10.20 10.24 10.45
11.09 12.16 12.56 13.11 13.83 15.28 15.59 15.61 17.40 17.54 18.00 18.59 18.91 19.62 19.81 20.18
22.07 22.95 23.28 23.35 23.58 26.46 27.60 27.74 28.05 28.24 28.26 28.99 29.01 29.04 29.36 29.49
30.07 30.20 30.61 31.08 31.23 31.48 31.68 31.73 31.83 31.98 32.18 32.26 32.34 32.42 32.50 32.82
32.86 33.54 33.72 33.78 34.23 34.33 34.36 34.84 34.93 35.00 35.04 35.31 36.09 36.11 36.14 36.77
37.53 37.80 37.84 38.11 38.35 38.72 38.78 39.01 39.11 39.86 40.45 40.69 40.96 41.63 42.37 121.11
121.36 129.97 130.28 130.46 130.65 130.77 130.85 130.95 131.06 131.10 131.20 131.25 131.34 131.50 131.63 132.00
132.07
```

| Group | Modes | From (THz) | To (THz) | Geometric mean (THz) | Share on H | Share on Ti | Share on Y | Share on Pb |
| --- | --- | --- | --- | --- | --- | --- | --- | --- |
| 1 | 15 | 0.26 | 1.66 | 0.92 | 0.28 | 0.04 | 0.10 | 0.57 |
| 2 | 41 | 1.80 | 4.61 | 3.20 | 0.60 | 0.09 | 0.16 | 0.15 |
| 3 | 72 | 4.74 | 13.83 | 6.98 | 0.78 | 0.18 | 0.04 | 0.00 |
| 4 | 74 | 15.28 | 42.37 | 29.85 | 0.99 | 0.00 | 0.00 | 0.00 |
| 5 | 18 | 121.11 | 132.07 | 129.94 | 1.00 | 0.00 | 0.00 | 0.00 |

At rest, on a 5×5×1 mesh of 13 distinct wave vectors, VASP gave the lines below. Each batch of displaced runs had its own run at rest, so n and P can differ in their last digits from those shown.

```
       N       E                     dE             d eps       ncg     rms          rms(c)
DAV:   1    -0.744583014852E+03   -0.74458E+03   -0.50530E+01  9495   0.354E+01    0.220E+01
DAV:   2    -0.759454988343E+03   -0.14872E+02   -0.10562E+02  8940   0.314E+01    0.581E+01
DAV:   3    -0.731671843184E+03    0.27783E+02   -0.18976E+02  9300   0.682E+01    0.225E+01
DAV:   4    -0.726243459949E+03    0.54284E+01   -0.22474E+01  9180   0.211E+01    0.130E+01
DAV:   5    -0.724080749084E+03    0.21627E+01   -0.39901E+00  9330   0.957E+00    0.706E+00
DAV:   6    -0.723733956079E+03    0.34679E+00   -0.24989E+00  9075   0.700E+00    0.541E+00
DAV:   7    -0.723360599581E+03    0.37336E+00   -0.23160E+00  9300   0.656E+00    0.407E+00
DAV:   8    -0.723162562119E+03    0.19804E+00   -0.54352E-01  9450   0.327E+00    0.237E+00
DAV:   9    -0.723165982232E+03   -0.34201E-02   -0.90111E-02  9885   0.134E+00    0.191E+00
DAV:  10    -0.723184091709E+03   -0.18109E-01   -0.49536E-02  9435   0.106E+00    0.149E+00
DAV:  11    -0.723185900538E+03   -0.18088E-02   -0.21235E-01  9240   0.182E+00    0.246E+00
DAV:  12    -0.723126473783E+03    0.59427E-01   -0.68789E-02  8670   0.118E+00    0.167E+00
DAV:  13    -0.723090387767E+03    0.36086E-01   -0.49152E-02  9120   0.949E-01    0.768E-01
DAV:  14    -0.723077550728E+03    0.12837E-01   -0.10346E-02  9825   0.387E-01    0.562E-01
DAV:  15    -0.723052862266E+03    0.24688E-01   -0.11396E-02  8985   0.596E-01    0.393E-01
DAV:  16    -0.723045945816E+03    0.69164E-02   -0.50295E-03  9645   0.312E-01    0.318E-01
DAV:  17    -0.723020881647E+03    0.25064E-01   -0.50577E-03  8895   0.384E-01    0.291E-01
DAV:  18    -0.722986232313E+03    0.34649E-01   -0.10745E-02  8865   0.446E-01    0.474E-01
DAV:  19    -0.722958378904E+03    0.27853E-01   -0.10535E-02  8850   0.402E-01    0.350E-01
DAV:  20    -0.722938671765E+03    0.19707E-01   -0.10983E-02  8565   0.506E-01    0.137E-01
DAV:  21    -0.722928635075E+03    0.10037E-01   -0.54330E-03  9120   0.297E-01    0.894E-02
DAV:  22    -0.722922463778E+03    0.61713E-02   -0.34459E-03  8625   0.224E-01    0.904E-02
DAV:  23    -0.722919203511E+03    0.32603E-02   -0.40229E-03  8220   0.283E-01    0.132E-01
DAV:  24    -0.722918452509E+03    0.75100E-03   -0.43632E-03  8070   0.190E-01    0.932E-02
DAV:  25    -0.722918457827E+03   -0.53177E-05   -0.26542E-03  8055   0.956E-02    0.716E-02
DAV:  26    -0.722918508264E+03   -0.50438E-04   -0.70270E-04  7905   0.504E-02    0.568E-02
DAV:  27    -0.722918521901E+03   -0.13637E-04   -0.48415E-05  5805   0.216E-02    0.556E-02
DAV:  28    -0.722918468916E+03    0.52986E-04   -0.11693E-05  4920   0.189E-02    0.510E-02
DAV:  29    -0.722918341729E+03    0.12719E-03   -0.19236E-04  6855   0.635E-02    0.568E-02
DAV:  30    -0.722918355057E+03   -0.13327E-04   -0.10610E-04  6555   0.235E-02    0.599E-02
DAV:  31    -0.722918354167E+03    0.88939E-06   -0.36668E-06  4725   0.128E-02
   1 F= -.72291835E+03 E0= -.72285772E+03  d E =-.121261E+00
 E-fermi :   1.4685
```

The root mean square force is 0.024 eV/Å. The levels within 0.45 eV of the Fermi level, measured from it, are:

```
Γ: −0.257 −0.095 0.096 0.274 0.346 0.394
(0, 0.2, 0): −0.364 −0.126 −0.079 0.338
(0, 0.4, 0): −0.329 −0.301 −0.012 0.340 0.353
(0.2, −0.4, 0): −0.314 −0.092 0.167 0.183 0.385
(0.2, −0.2, 0): −0.090 −0.026 0.139 0.326 0.328
(0.2, 0, 0): −0.364 −0.127 −0.080 0.338
(0.2, 0.2, 0): −0.190 −0.150 0.081 0.291 0.407
(0.2, 0.4, 0): −0.295 −0.095 −0.089 0.321 0.392
(0.4, −0.4, 0): −0.293 −0.264 −0.197 −0.195 −0.078 0.091 0.135 0.322
(0.4, −0.2, 0): −0.315 −0.090 0.168 0.183 0.385
(0.4, 0, 0): −0.332 −0.302 −0.012 0.340 0.352
(0.4, 0.2, 0): −0.295 −0.095 −0.089 0.322 0.393
(0.4, 0.4, 0): −0.355 −0.269 −0.159 −0.003 0.203 0.259 0.370
```

With Gaussians of 0.15 eV this mesh has n = 5.5436 states per eV and spin, and its pairs of different states have the weight P = 23.1290 per eV².

As an example of the elements, these are the sizes in meV of pattern 1's ΔH among the levels nearest the Fermi level at (0.4, −0.4, 0), which lie at −0.264, −0.197, −0.195, −0.078, 0.091 and 0.135 eV:

```
Group 1
   0.05    0.06    0.26    0.78    1.16    0.10
   0.06    1.30    0.08    0.03    0.04    0.33
   0.26    0.08    1.95    0.30    0.37    0.08
   0.78    0.03    0.30    1.75    0.39    0.08
   1.16    0.04    0.37    0.39    1.30    0.12
   0.10    0.33    0.08    0.08    0.12    0.25
Group 2
   0.35    1.35    0.34    0.44    1.55    0.29
   1.35    0.70    0.64    1.29    2.93    0.13
   0.34    0.64    1.40    0.73    0.11    0.31
   0.44    1.29    0.73    1.51    0.73    0.13
   1.55    2.93    0.11    0.73    0.80    1.23
   0.29    0.13    0.31    0.13    1.23    0.85
Group 3
   0.34    1.39    0.35    1.38    1.29    1.23
   1.39    0.07    0.60    0.83    1.75    0.32
   0.35    0.60    1.88    0.53    0.14    0.39
   1.38    0.83    0.53    0.79    0.52    1.67
   1.29    1.75    0.14    0.52    0.05    0.26
   1.23    0.32    0.39    1.67    0.26    2.70
Group 4
   1.98    3.72    2.69    1.28    4.70    0.22
   3.72    0.37    2.15    1.99    4.94    1.10
   2.69    2.15    1.63    3.31    0.67    1.38
   1.28    1.99    3.31    2.18    2.38    1.48
   4.70    4.94    0.67    2.38    4.93    2.92
   0.22    1.10    1.38    1.48    2.92    0.68
Group 5
   2.50    0.18    0.07    0.19    0.09    0.10
   0.18    4.85    0.17    0.30    1.37    0.73
   0.07    0.17    2.84    0.08    0.30    0.25
   0.19    0.30    0.08    2.60    0.11    0.25
   0.09    1.37    0.30    0.11    3.86    0.38
   0.10    0.73    0.25    0.25    0.38    2.95
```

Pattern 1. VASP's last line for each group, forward and then reversed:

```
   1 F= -.72291853E+03 E0= -.72285782E+03  d E =-.121426E+00
   1 F= -.72291733E+03 E0= -.72285671E+03  d E =-.121237E+00
   1 F= -.72291814E+03 E0= -.72285752E+03  d E =-.121231E+00
   1 F= -.72291743E+03 E0= -.72285671E+03  d E =-.121431E+00
   1 F= -.72291697E+03 E0= -.72285621E+03  d E =-.121527E+00
   1 F= -.72291681E+03 E0= -.72285625E+03  d E =-.121118E+00
   1 F= -.72289413E+03 E0= -.72283316E+03  d E =-.121944E+00
   1 F= -.72289473E+03 E0= -.72283431E+03  d E =-.120845E+00
   1 F= -.72255923E+03 E0= -.72249856E+03  d E =-.121339E+00
   1 F= -.72247172E+03 E0= -.72241107E+03  d E =-.121307E+00
```

| Group | A² (meV) | DFT's work (meV) | S (meV²/eV²) | D (meV²) | Mean square (meV²) | Its λ |
| --- | --- | --- | --- | --- | --- | --- |
| 1 | 0.0271 | 0.30 | 4.501 | 4.816 | 1.338 | 0.1668 |
| 2 | 0.0210 | 0.84 | 17.072 | 0.194 | 0.603 | 0.1980 |
| 3 | 0.0575 | 2.98 | 31.395 | 1.137 | 1.303 | 0.1986 |
| 4 | 0.5812 | 47.60 | 113.758 | 5.227 | 4.995 | 0.0499 |
| 5 | 44.5422 | 814.92 | 2.732 | 0.311 | 0.166 | 0.0000 |

Pattern 2. VASP's last line for each group, forward and then reversed:

```
   1 F= -.72291651E+03 E0= -.72285584E+03  d E =-.121338E+00
   1 F= -.72291961E+03 E0= -.72285897E+03  d E =-.121290E+00
   1 F= -.72291675E+03 E0= -.72285601E+03  d E =-.121469E+00
   1 F= -.72291808E+03 E0= -.72285748E+03  d E =-.121202E+00
   1 F= -.72291748E+03 E0= -.72285674E+03  d E =-.121486E+00
   1 F= -.72291712E+03 E0= -.72285656E+03  d E =-.121116E+00
   1 F= -.72290494E+03 E0= -.72284429E+03  d E =-.121295E+00
   1 F= -.72290491E+03 E0= -.72284418E+03  d E =-.121454E+00
   1 F= -.72222381E+03 E0= -.72216313E+03  d E =-.121351E+00
   1 F= -.72225579E+03 E0= -.72219515E+03  d E =-.121291E+00
```

| Group | A² (meV) | DFT's work (meV) | S (meV²/eV²) | D (meV²) | Mean square (meV²) | Its λ |
| --- | --- | --- | --- | --- | --- | --- |
| 1 | 0.0169 | 0.42 | 7.553 | 3.344 | 1.073 | 0.2140 |
| 2 | 0.0365 | 1.49 | 21.655 | 1.433 | 1.059 | 0.1999 |
| 3 | 0.0386 | 1.98 | 23.463 | 0.334 | 0.846 | 0.1918 |
| 4 | 0.3287 | 26.60 | 89.145 | 4.613 | 4.042 | 0.0714 |
| 5 | 74.9226 | 1374.13 | 4.296 | 0.525 | 0.270 | 0.0000 |

Pattern 3. VASP's last line for each group, forward and then reversed:

```
   1 F= -.72291895E+03 E0= -.72285828E+03  d E =-.121337E+00
   1 F= -.72291720E+03 E0= -.72285654E+03  d E =-.121316E+00
   1 F= -.72291684E+03 E0= -.72285615E+03  d E =-.121376E+00
   1 F= -.72291843E+03 E0= -.72285779E+03  d E =-.121285E+00
   1 F= -.72291687E+03 E0= -.72285610E+03  d E =-.121553E+00
   1 F= -.72291683E+03 E0= -.72285626E+03  d E =-.121126E+00
   1 F= -.72290171E+03 E0= -.72284140E+03  d E =-.120609E+00
   1 F= -.72289877E+03 E0= -.72283764E+03  d E =-.122278E+00
   1 F= -.72245157E+03 E0= -.72239095E+03  d E =-.121244E+00
   1 F= -.72251176E+03 E0= -.72245105E+03  d E =-.121420E+00
```

| Group | A² (meV) | DFT's work (meV) | S (meV²/eV²) | D (meV²) | Mean square (meV²) | Its λ |
| --- | --- | --- | --- | --- | --- | --- |
| 1 | 0.0157 | 0.78 | 3.719 | 2.555 | 0.753 | 0.1622 |
| 2 | 0.0323 | 1.08 | 27.685 | 0.837 | 1.108 | 0.2360 |
| 3 | 0.0520 | 2.84 | 30.119 | 1.025 | 1.234 | 0.2080 |
| 4 | 0.4398 | 35.88 | 147.801 | 10.190 | 7.330 | 0.0968 |
| 5 | 48.2444 | 882.96 | 3.432 | 0.631 | 0.268 | 0.0000 |

Here N = 2 × 3.1963 = 6.3927 per eV, which is kept at every width. Averaged over the patterns:

| Group | r | Frequency times √r (THz) | λ at 0.05 eV | λ at 0.1 eV | λ at 0.15 eV | λ at 0.2 eV | λ at 0.3 eV |
| --- | --- | --- | --- | --- | --- | --- | --- |
| 1 | 1.892 | 1.27 | 0.1474 | 0.2474 | 0.1810 | 0.1537 | 0.1578 |
| 2 | 0.928 | 3.08 | 0.0694 | 0.1585 | 0.2113 | 0.2332 | 0.2398 |
| 3 | 0.730 | 5.96 | 0.0779 | 0.1506 | 0.1995 | 0.2254 | 0.2418 |
| 4 | 1.101 | 31.32 | 0.0323 | 0.0607 | 0.0727 | 0.0815 | 0.0924 |
| 5 | 1.017 | 131.06 | 0.0000 | 0.0000 | 0.0000 | 0.0000 | 0.0000 |
| Sum |  |  | 0.3271 | 0.6173 | 0.6645 | 0.6938 | 0.7318 |

### The coupling and the temperature

| Gaussians' width (eV) | States per eV and atom at the Fermi level | λ in 152 atoms, at a fixed density of states | λ in 76 atoms, at a fixed density of states |
| --- | --- | --- | --- |
| 0.05 | 0.1844 | 0.770 | 0.327 |
| 0.1 | 0.1682 | 0.754 | 0.617 |
| 0.15 | 0.1641 | 0.784 | 0.664 |
| 0.2 | 0.1623 | 0.785 | 0.694 |
| 0.3 | 0.1606 | 0.800 | 0.732 |

The main supercell's patterns give 0.826, 0.696 and 0.832 at 0.15 eV, and their mean is λ = 0.784. Each group's standard deviation over the patterns, as a share of its mean and pooled over the supercells, is 0.19, 0.13, 0.08, 0.24 and 0.29. Times its part of λ and over √3, these give 0.0358, 0.0195, 0.0062, 0.0088 and 0.0000, which in quadrature are the sampling error. The other errors are the difference from the smaller supercell, the average's largest change over the widths at which its mesh keeps half its density of states, and the density of states' error, given above:

| Sampling | Difference from the smaller cell, its sampling included | Gaussians' width in the average | In the density of states | In quadrature |
| --- | --- | --- | --- | --- |
| 0.042 | 0.120 | 0.030 | 0.011 | 0.131 |

At 47.99 K for each THz the groups' frequencies are 56, 160, 312, 1510 and 6300 K. Weighted by their parts of λ, their logarithmic mean is ω_log = 139 K and their root mean square is ω₂ = 462 K.

Allen and Dynes's formula is Tc = f₁ f₂ (ω_log/1.2) exp[−1.04 (1 + λ)/(λ − μ* (1 + 0.62 λ))], with f₁ = [1 + (λ/(2.46 (1 + 3.8 μ*)))^(3/2)]^(1/3) and f₂ = 1 + (ω₂/ω_log − 1) λ²/(λ² + (1.82 (1 + 6.3 μ*) ω₂/ω_log)²). It is zero where the denominator isn't positive. For μ* = 0.1 the denominator is 0.636, f₁ = 1.036 and f₂ = 1.015. In K, at λ and at the two ends of its bar:

| Coulomb repulsion μ*, a setting | At λ = 0.78 | At λ = 0.65 | At λ = 0.92 |
| --- | --- | --- | --- |
| 0 | 11.9 | 8.9 | 14.8 |
| 0.1 | 6.6 | 4.2 | 8.9 |
| 0.13 | 5.2 | 3.1 | 7.4 |
| 0.16 | 4.0 | 2.1 | 6.1 |

The electrons' heat capacity is γT, with γ = (π²k²/3) × 0.1682 per eV and atom × (1 + λ) = 0.708 mJ/K² for a mole of atoms.

The density's relative error, 0.014, moves both factors, and λ's other errors come to 0.131, so γ's bar is 0.397 × √(0.131² + [0.014 × (1 + 2λ)]²) = 0.054 mJ/K². The smaller supercell has ω_log = 182 K.

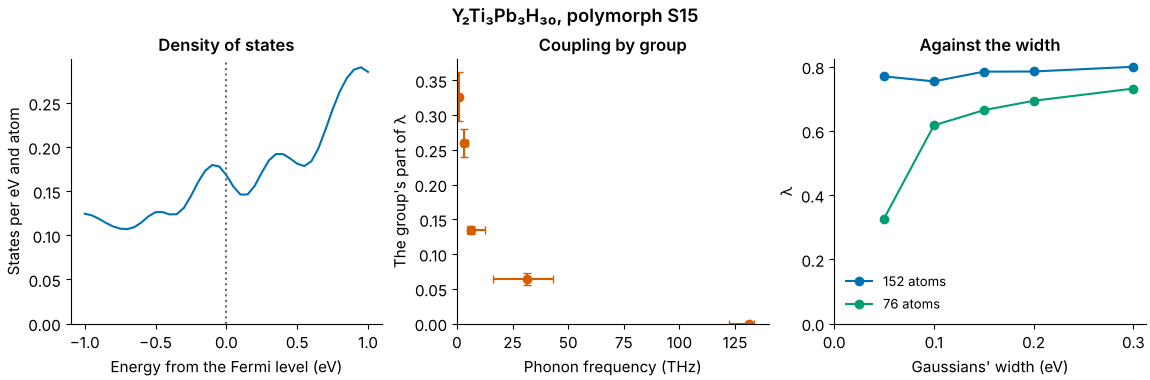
The density of states of both spins, with Gaussians of 0.1 eV (left). Each group of phonons' part of the coupling λ in the main supercell, with its range of frequencies and its sampling error (middle). The whole of λ against the width of the Gaussians that stand for the Fermi surface, at a fixed density of states (right).

### Limits

The main supercell holds 4 of the phonons' wave vectors, and the smaller one 2. In the smaller one, pairs of different states have 75% of the weight, against 89% in the main one, and the states' own shifts stand in for the rest.

The Coulomb repulsion μ* wasn't calculated, so the temperature is given for several settings, and always with the same mean phonon.

Every mode takes its group's mean correction to the stiffness, though the coupling itself softens the modes that couple most. Using the mean therefore tends to underestimate λ, which no bar covers.

The theory is isotropic and harmonic. Spin polarisation, spin fluctuations and spin–orbit coupling are left out, and no bar covers those or the functional's error.

Relaxed in PET-MAD the atoms moved by up to 0.51 Å, so its curvatures were taken at DFT's positions.

Modes that are imaginary or under 0.25 THz in PET-MAD, which need not be so in DFT, are left out: 1 of the supercell's 453.

### Wall time and hardware

Phonons by finite displacements in PET-MAD, supercells of 152 and 76 atoms: 106 s of wall time on 16 virtual x86-64 CPUs (AMD EPYC), loading included
VASP, r²SCAN+rVV10, 38 atoms on 225 wave vectors: 811 s of wall time on 60 virtual x86-64 CPUs
VASP, r²SCAN+rVV10, displaced supercell of 152 atoms on 8 wave vectors: a median of 1450 s of wall time each over 30 runs, on 60 virtual x86-64 CPUs
VASP, r²SCAN+rVV10, displaced supercell of 76 atoms on 13 wave vectors: a median of 284 s of wall time each over 30 runs, on 60 virtual x86-64 CPUs
